# The electronic structure of CoRe6Au, state by state

CoRe6Au is treated as an alloy, with no charges. A search with a learned interatomic potential found its low states, of which a few were chosen to stand for the rest. The states were relaxed in DFT (VASP 6.6.1, r²SCAN+rVV10, PAW, a cutoff of 600 eV, no spin-orbit coupling and no U), keeping their symmetry. They were picked by the potential's energies, as the lowest states of the close polymorphs and of some unlike ones, with samples of the orderings, so some low states are left out. The relaxations used a coarser k-mesh than the final energies and bands. Spins started parallel, so other magnetic orders weren't tried here. A structure is given by its space group, its conventional cell in Å and degrees, and one atom of each site, with its Wyckoff position and fractional coordinates. Wave vectors and meshes refer to the primitive cell that was calculated, which isn't always the one printed. An atom's neighbours are those within 1.2 times the distance of its nearest, with each distance scaled by the two atoms' covalent radii, and any within the sum of those radii.

F1-1, one ordering of polymorph F1, has 16 atoms in the cell that was calculated.
Its relaxation, from the learned potential's structure, with the volume in Å³/atom, the pressure in GPa, the largest force in eV/Å and the energy in meV/atom above the last step's:
14.249 -2.14 0.340 +1.52
14.188 +0.10 0.059 -0.35
14.197 -0.08 0.006 -0.39
14.197 -0.18 0.160 +0.27
14.178 -0.13 0.030 +0.01
14.168 +0.29 0.009 +0.01
14.168 +0.41 0.157 -0.11
14.195 -0.24 0.021 -0.38
14.188 +0.16 0.012 -0.40
14.191 +0.17 0.007 -0.39
14.197 +0.05 0.006 -0.40
14.197 -0.14 0.162 +0.27
14.179 +0.02 0.031 +0.01
14.177 +0.10 0.014 0.00
14.180 +0.04 0.006 0.00
Relaxed:
Pmmn (origin choice 1); a 4.371, b 5.461, c 9.505, α 90.0, β 90.0, γ 90.0
Co 2a 0.000 0.000 0.082
Re 2a 0.000 0.000 0.596
Re 4e 0.500 0.755 0.679
Re 2b 0.000 0.500 0.082
Re 4e 0.500 0.255 0.160
Au 2b 0.000 0.500 0.581
Co has 12 neighbours at 2.66–2.73 Å; Re has 12 neighbours at 2.64–2.96 Å; Au has 12 neighbours at 2.73–2.83 Å.

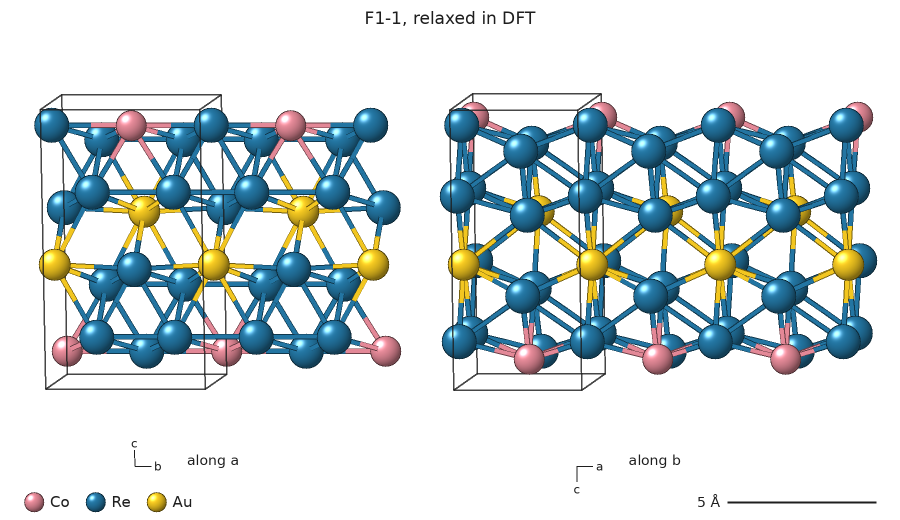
F1-1, relaxed in DFT, seen along a (left) and along b (right), with its conventional cell outlined.

Volume 14.18 Å³/atom. Energy 0.0 meV/atom above DFT's lowest, where the learned potential had 0.0 above its own lowest of these.
On the final k-mesh, 8×6×4, the largest force is 0.006 eV/Å.
It is a metal, with 0.387 states per eV and atom at the Fermi level (0.195 up and 0.193 down), whose weight in the atoms' spheres is 67% Re d and 22% Co d.
The net moment's size is 0.01 μB for the 16 atoms.
The relaxation and the bands in r²SCAN+rVV10 took 15440 s on 16 CPU cores (AMD EPYC), not counting earlier runs of it.
The bands nearest the Fermi level, in eV from it, for the up spin:
Γ: -1.09 -1.01 -0.82 -0.75 -0.55 -0.26 -0.08 -0.06 0.21 0.50 0.97 1.53 1.57 1.84 1.92 1.95
X: -0.36 -0.30 -0.30 0.07 0.07 0.19 0.19 0.25 0.25 0.71 0.71 1.28 1.28 1.34 1.34 1.64
S: -1.10 -0.85 -0.85 -0.78 -0.78 -0.25 -0.25 -0.20 -0.20 0.88 0.88 0.91 0.91 1.80 1.80 1.83
Y: -1.24 -0.86 -0.86 -0.75 -0.75 -0.32 -0.32 -0.03 -0.03 0.25 0.25 1.17 1.17 1.32 1.32 1.87
Z: -1.21 -1.14 -1.09 -1.07 -1.06 -0.96 -0.59 1.04 1.17 1.47 1.49 1.61 1.74 1.77 1.87 2.00
U: -0.79 -0.61 -0.61 -0.38 -0.38 0.06 0.06 0.35 0.35 1.32 1.32 1.46 1.47 1.50 1.50 1.69
R: -1.10 -0.87 -0.87 -0.84 -0.84 -0.35 -0.35 -0.33 -0.33 0.50 0.50 0.77 0.77 1.53 1.53 1.75
T: -1.15 -0.84 -0.84 -0.75 -0.75 -0.23 -0.23 0.00 0.00 0.19 0.19 0.36 0.36 1.00 1.00 1.60
0.25 of the way from Γ to X: -0.88 -0.84 -0.78 -0.74 -0.59 -0.26 -0.20 -0.03 0.08 0.63 0.71 1.53 1.58 1.78 1.83 1.86
0.5 of the way from Γ to X: -0.99 -0.73 -0.21 -0.21 0.06 0.14 0.35 0.41 0.47 0.65 0.87 1.53 1.54 1.56 1.60 1.73
0.75 of the way from Γ to X: -0.71 -0.63 -0.32 -0.32 0.42 0.56 0.69 0.80 0.81 1.04 1.04 1.32 1.33 1.35 1.40 1.42
0.25 of the way from X to S: -0.52 -0.41 -0.41 -0.29 -0.29 -0.15 -0.15 0.35 0.35 0.82 0.82 1.38 1.38 1.54 1.54 1.69
0.5 of the way from X to S: -0.98 -0.71 -0.71 -0.50 -0.50 -0.28 -0.28 0.25 0.25 1.03 1.03 1.26 1.26 1.70 1.70 1.79
0.75 of the way from X to S: -1.05 -0.78 -0.78 -0.72 -0.72 -0.31 -0.31 0.00 0.00 1.00 1.00 1.02 1.02 1.73 1.74 1.83
0.25 of the way from S to Y: -1.11 -0.98 -0.98 -0.78 -0.78 -0.54 -0.54 0.51 0.51 0.74 0.74 1.18 1.19 1.26 1.26 1.53
0.5 of the way from S to Y: -1.28 -0.98 -0.98 -0.51 -0.51 -0.34 -0.34 0.14 0.14 0.34 0.34 1.06 1.06 1.35 1.35 1.57
0.75 of the way from S to Y: -1.20 -0.92 -0.92 -0.61 -0.61 -0.23 -0.23 -0.01 -0.01 0.07 0.07 1.08 1.08 1.37 1.37 1.73
0.25 of the way from Y to Γ: -1.03 -1.02 -0.92 -0.79 -0.75 -0.71 -0.55 0.28 0.42 0.63 0.75 0.87 1.33 1.39 1.68 1.85
0.5 of the way from Y to Γ: -1.15 -1.10 -0.88 -0.87 -0.72 -0.69 -0.58 0.18 0.42 0.83 1.36 1.39 1.52 1.55 1.65 1.88
0.75 of the way from Y to Γ: -1.14 -0.90 -0.86 -0.78 -0.62 -0.50 -0.26 -0.13 0.22 0.89 0.94 1.51 1.62 1.85 1.88 1.88
0.25 of the way from Γ to Z: -1.11 -1.02 -0.87 -0.75 -0.69 -0.41 -0.23 0.10 0.34 0.70 1.04 1.54 1.65 1.86 1.90 1.94
0.5 of the way from Γ to Z: -1.14 -1.03 -0.97 -0.90 -0.85 -0.66 -0.52 0.38 0.74 1.05 1.19 1.54 1.85 1.86 1.91 1.94
0.75 of the way from Γ to Z: -1.11 -1.09 -1.08 -1.05 -1.05 -0.86 -0.59 0.72 1.27 1.33 1.38 1.46 1.79 1.82 1.83 1.93
0.25 of the way from Z to U: -1.15 -1.12 -1.11 -0.84 -0.80 -0.70 -0.44 0.94 0.98 1.21 1.38 1.47 1.63 1.73 1.77 1.91
0.5 of the way from Z to U: -0.96 -0.91 -0.72 -0.58 -0.32 -0.27 -0.19 0.72 0.79 0.86 1.05 1.49 1.64 1.65 1.75 1.88
0.75 of the way from Z to U: -0.76 -0.58 -0.47 -0.43 -0.32 -0.24 -0.23 1.00 1.01 1.04 1.13 1.20 1.27 1.52 1.58 1.65
0.25 of the way from U to R: -1.02 -0.64 -0.64 -0.45 -0.45 0.06 0.06 0.26 0.26 1.19 1.19 1.27 1.27 1.65 1.65 1.84
0.5 of the way from U to R: -1.36 -0.77 -0.77 -0.59 -0.59 -0.06 -0.06 0.03 0.03 1.03 1.03 1.17 1.17 1.64 1.64 1.75
0.75 of the way from U to R: -1.15 -0.95 -0.95 -0.74 -0.74 -0.24 -0.24 -0.17 -0.17 0.68 0.68 0.94 0.94 1.53 1.54 1.69
0.25 of the way from R to T: -1.03 -0.99 -0.99 -0.90 -0.90 -0.58 -0.58 0.29 0.29 0.50 0.50 1.01 1.01 1.07 1.07 1.32
0.5 of the way from R to T: -1.32 -0.97 -0.97 -0.54 -0.54 -0.27 -0.27 0.16 0.16 0.33 0.33 0.54 0.54 0.86 0.86 1.66
0.75 of the way from R to T: -1.31 -0.86 -0.86 -0.38 -0.38 -0.22 -0.22 -0.04 -0.04 0.12 0.12 0.38 0.38 0.85 0.85 1.58
0.25 of the way from T to Z: -1.17 -0.98 -0.93 -0.88 -0.69 -0.56 -0.42 0.11 0.21 0.43 0.49 0.72 0.82 1.20 1.35 1.60
0.5 of the way from T to Z: -1.13 -1.00 -0.99 -0.99 -0.83 -0.79 -0.70 0.58 0.58 0.76 0.79 1.33 1.45 1.60 1.65 1.79
0.75 of the way from T to Z: -1.28 -1.14 -1.01 -0.99 -0.93 -0.84 -0.72 0.92 0.99 1.17 1.21 1.58 1.73 1.78 1.79 1.89
0.25 of the way from X to U: -0.35 -0.26 -0.26 -0.18 -0.18 0.04 0.04 0.36 0.36 0.78 0.78 1.35 1.35 1.41 1.42 1.64
0.5 of the way from X to U: -0.59 -0.38 -0.38 -0.25 -0.25 -0.12 -0.12 0.40 0.40 0.95 0.95 1.45 1.46 1.55 1.55 1.64
0.75 of the way from X to U: -0.77 -0.56 -0.56 -0.34 -0.34 0.00 0.00 0.38 0.38 1.16 1.16 1.47 1.47 1.58 1.58 1.68
0.25 of the way from Y to T: -1.20 -0.89 -0.89 -0.75 -0.75 -0.30 -0.30 -0.05 -0.05 0.26 0.26 1.11 1.11 1.25 1.25 1.75
0.5 of the way from Y to T: -1.09 -0.97 -0.97 -0.74 -0.74 -0.26 -0.26 -0.07 -0.07 0.24 0.24 0.86 0.86 1.14 1.14 1.63
0.75 of the way from Y to T: -1.08 -0.94 -0.94 -0.74 -0.74 -0.23 -0.23 -0.02 -0.02 0.17 0.17 0.55 0.55 1.04 1.04 1.59
0.25 of the way from S to R: -1.10 -0.85 -0.85 -0.80 -0.80 -0.26 -0.26 -0.22 -0.22 0.84 0.84 0.87 0.87 1.75 1.75 1.80
0.5 of the way from S to R: -1.10 -0.85 -0.85 -0.83 -0.83 -0.28 -0.28 -0.26 -0.26 0.68 0.68 0.84 0.84 1.62 1.62 1.78
0.75 of the way from S to R: -1.10 -0.86 -0.86 -0.85 -0.85 -0.32 -0.32 -0.31 -0.31 0.55 0.55 0.79 0.79 1.55 1.55 1.76
The bands nearest the Fermi level, in eV from it, for the down spin:
Γ: -1.09 -1.02 -0.84 -0.76 -0.56 -0.26 -0.09 -0.06 0.21 0.50 0.97 1.53 1.57 1.84 1.92 1.95
X: -0.37 -0.30 -0.30 0.07 0.07 0.19 0.19 0.25 0.25 0.71 0.71 1.28 1.28 1.33 1.34 1.64
S: -1.11 -0.86 -0.86 -0.80 -0.80 -0.25 -0.25 -0.20 -0.20 0.88 0.88 0.91 0.91 1.79 1.79 1.83
Y: -1.25 -0.87 -0.87 -0.76 -0.76 -0.33 -0.33 -0.04 -0.04 0.24 0.24 1.17 1.17 1.32 1.32 1.87
Z: -1.21 -1.14 -1.10 -1.07 -1.07 -0.96 -0.60 1.03 1.16 1.47 1.49 1.61 1.74 1.76 1.87 2.00
U: -0.80 -0.62 -0.62 -0.39 -0.39 0.06 0.06 0.35 0.35 1.32 1.32 1.46 1.47 1.50 1.50 1.69
R: -1.11 -0.88 -0.88 -0.85 -0.85 -0.35 -0.35 -0.33 -0.33 0.50 0.50 0.77 0.77 1.53 1.53 1.74
T: -1.16 -0.85 -0.85 -0.75 -0.75 -0.23 -0.23 -0.01 -0.01 0.19 0.19 0.36 0.36 1.00 1.00 1.59
0.25 of the way from Γ to X: -0.90 -0.84 -0.78 -0.75 -0.59 -0.26 -0.20 -0.03 0.07 0.63 0.71 1.53 1.58 1.78 1.83 1.86
0.5 of the way from Γ to X: -0.99 -0.73 -0.23 -0.22 0.06 0.14 0.35 0.41 0.47 0.65 0.87 1.53 1.54 1.56 1.60 1.73
0.75 of the way from Γ to X: -0.72 -0.64 -0.33 -0.33 0.42 0.56 0.69 0.80 0.81 1.04 1.05 1.32 1.33 1.35 1.40 1.41
0.25 of the way from X to S: -0.52 -0.42 -0.42 -0.29 -0.29 -0.15 -0.15 0.35 0.35 0.82 0.82 1.38 1.38 1.54 1.54 1.69
0.5 of the way from X to S: -0.98 -0.73 -0.73 -0.50 -0.50 -0.28 -0.28 0.25 0.25 1.03 1.03 1.26 1.26 1.69 1.70 1.79
0.75 of the way from X to S: -1.06 -0.79 -0.79 -0.74 -0.74 -0.31 -0.31 0.00 0.00 1.00 1.00 1.02 1.02 1.72 1.72 1.83
0.25 of the way from S to Y: -1.12 -0.99 -0.99 -0.79 -0.79 -0.56 -0.56 0.51 0.51 0.74 0.74 1.18 1.18 1.26 1.26 1.53
0.5 of the way from S to Y: -1.29 -0.98 -0.98 -0.51 -0.51 -0.36 -0.36 0.14 0.14 0.33 0.33 1.06 1.06 1.35 1.35 1.57
0.75 of the way from S to Y: -1.21 -0.93 -0.93 -0.61 -0.61 -0.24 -0.24 -0.02 -0.02 0.06 0.06 1.08 1.08 1.37 1.37 1.73
0.25 of the way from Y to Γ: -1.03 -1.03 -0.92 -0.80 -0.76 -0.72 -0.57 0.28 0.42 0.63 0.75 0.87 1.33 1.39 1.68 1.85
0.5 of the way from Y to Γ: -1.16 -1.11 -0.89 -0.88 -0.74 -0.70 -0.60 0.18 0.42 0.83 1.36 1.39 1.51 1.55 1.65 1.88
0.75 of the way from Y to Γ: -1.14 -0.91 -0.88 -0.79 -0.63 -0.50 -0.28 -0.12 0.22 0.89 0.94 1.51 1.62 1.85 1.87 1.88
0.25 of the way from Γ to Z: -1.11 -1.03 -0.89 -0.76 -0.70 -0.41 -0.23 0.09 0.34 0.70 1.04 1.54 1.65 1.86 1.90 1.94
0.5 of the way from Γ to Z: -1.14 -1.04 -0.98 -0.92 -0.86 -0.66 -0.52 0.38 0.74 1.05 1.19 1.54 1.85 1.86 1.91 1.94
0.75 of the way from Γ to Z: -1.11 -1.09 -1.09 -1.06 -1.06 -0.86 -0.60 0.71 1.26 1.33 1.39 1.46 1.79 1.82 1.83 1.92
0.25 of the way from Z to U: -1.16 -1.13 -1.12 -0.84 -0.80 -0.70 -0.46 0.94 0.97 1.21 1.37 1.48 1.63 1.73 1.77 1.91
0.5 of the way from Z to U: -0.97 -0.91 -0.72 -0.59 -0.33 -0.27 -0.20 0.71 0.79 0.86 1.04 1.48 1.64 1.65 1.74 1.88
0.75 of the way from Z to U: -0.76 -0.58 -0.48 -0.44 -0.32 -0.25 -0.23 1.00 1.01 1.04 1.13 1.20 1.27 1.52 1.58 1.65
0.25 of the way from U to R: -1.03 -0.65 -0.65 -0.46 -0.46 0.06 0.06 0.26 0.26 1.19 1.19 1.26 1.27 1.65 1.65 1.84
0.5 of the way from U to R: -1.36 -0.78 -0.78 -0.61 -0.61 -0.06 -0.06 0.03 0.03 1.03 1.03 1.17 1.17 1.64 1.65 1.75
0.75 of the way from U to R: -1.16 -0.97 -0.97 -0.76 -0.76 -0.24 -0.24 -0.17 -0.17 0.68 0.68 0.94 0.94 1.53 1.54 1.69
0.25 of the way from R to T: -1.04 -0.99 -0.99 -0.91 -0.91 -0.60 -0.60 0.28 0.28 0.50 0.50 1.01 1.01 1.07 1.07 1.31
0.5 of the way from R to T: -1.33 -0.98 -0.98 -0.54 -0.54 -0.28 -0.28 0.16 0.16 0.33 0.33 0.53 0.53 0.86 0.86 1.66
0.75 of the way from R to T: -1.31 -0.87 -0.87 -0.38 -0.38 -0.23 -0.23 -0.04 -0.04 0.10 0.10 0.38 0.38 0.85 0.85 1.58
0.25 of the way from T to Z: -1.18 -0.99 -0.94 -0.89 -0.69 -0.57 -0.42 0.10 0.20 0.42 0.48 0.72 0.82 1.19 1.35 1.60
0.5 of the way from T to Z: -1.15 -1.01 -1.00 -0.99 -0.84 -0.80 -0.71 0.58 0.58 0.75 0.78 1.33 1.45 1.60 1.65 1.78
0.75 of the way from T to Z: -1.31 -1.15 -1.01 -0.99 -0.93 -0.84 -0.73 0.91 0.99 1.17 1.20 1.58 1.73 1.78 1.78 1.89
0.25 of the way from X to U: -0.36 -0.26 -0.26 -0.18 -0.18 0.03 0.03 0.36 0.36 0.78 0.78 1.35 1.35 1.41 1.41 1.63
0.5 of the way from X to U: -0.59 -0.39 -0.39 -0.26 -0.26 -0.11 -0.11 0.40 0.40 0.95 0.95 1.45 1.45 1.55 1.55 1.64
0.75 of the way from X to U: -0.78 -0.57 -0.57 -0.35 -0.35 0.01 0.01 0.38 0.38 1.16 1.16 1.47 1.47 1.58 1.58 1.67
0.25 of the way from Y to T: -1.21 -0.90 -0.90 -0.75 -0.75 -0.31 -0.31 -0.06 -0.06 0.25 0.25 1.11 1.11 1.25 1.25 1.75
0.5 of the way from Y to T: -1.10 -0.97 -0.97 -0.75 -0.75 -0.26 -0.26 -0.08 -0.08 0.24 0.24 0.86 0.86 1.14 1.14 1.62
0.75 of the way from Y to T: -1.08 -0.94 -0.94 -0.75 -0.75 -0.23 -0.23 -0.03 -0.03 0.17 0.17 0.55 0.55 1.04 1.04 1.58
0.25 of the way from S to R: -1.11 -0.87 -0.87 -0.81 -0.81 -0.26 -0.26 -0.22 -0.22 0.84 0.84 0.87 0.87 1.75 1.76 1.79
0.5 of the way from S to R: -1.10 -0.87 -0.87 -0.85 -0.85 -0.28 -0.28 -0.26 -0.26 0.68 0.68 0.84 0.84 1.62 1.62 1.77
0.75 of the way from S to R: -1.11 -0.87 -0.87 -0.86 -0.86 -0.32 -0.32 -0.31 -0.31 0.54 0.54 0.79 0.79 1.55 1.55 1.75
The density of states per eV and atom, smeared by 0.1 eV, against the energy in eV from the Fermi level. An orbital's share counts only what lies in the atoms' spheres. Energies with no states are left out. Columns: total, Co d, Re s, Re d, Au d, up, down.
-8.0: 0.65 0.00 0.08 0.10 0.22 0.33 0.32
-7.8: 0.82 0.00 0.08 0.13 0.30 0.41 0.41
-7.6: 0.78 0.00 0.06 0.14 0.32 0.39 0.39
-7.4: 0.92 0.00 0.06 0.17 0.41 0.46 0.46
-7.2: 0.96 0.00 0.05 0.16 0.47 0.48 0.48
-7.0: 0.89 0.00 0.05 0.15 0.45 0.45 0.45
-6.8: 0.94 0.00 0.05 0.17 0.46 0.47 0.47
-6.6: 0.91 0.00 0.05 0.16 0.44 0.45 0.45
-6.4: 0.70 0.00 0.05 0.15 0.28 0.35 0.35
-6.2: 0.63 0.01 0.05 0.17 0.17 0.31 0.31
-6.0: 0.62 0.01 0.05 0.21 0.10 0.31 0.31
-5.8: 0.76 0.02 0.06 0.29 0.09 0.38 0.38
-5.6: 0.75 0.02 0.05 0.30 0.08 0.38 0.38
-5.4: 0.81 0.03 0.05 0.33 0.08 0.41 0.41
-5.2: 0.70 0.03 0.04 0.29 0.07 0.35 0.35
-5.0: 0.60 0.03 0.03 0.26 0.06 0.30 0.30
-4.8: 0.66 0.03 0.03 0.30 0.06 0.33 0.33
-4.6: 0.71 0.04 0.02 0.34 0.06 0.35 0.35
-4.4: 0.79 0.05 0.02 0.40 0.06 0.39 0.39
-4.2: 1.10 0.07 0.02 0.59 0.07 0.55 0.55
-4.0: 1.14 0.06 0.02 0.62 0.08 0.57 0.57
-3.8: 1.06 0.05 0.02 0.57 0.09 0.53 0.53
-3.6: 1.24 0.06 0.03 0.66 0.10 0.62 0.62
-3.4: 1.19 0.05 0.03 0.63 0.09 0.60 0.60
-3.2: 1.07 0.05 0.02 0.56 0.09 0.54 0.54
-3.0: 0.88 0.06 0.01 0.45 0.07 0.44 0.44
-2.8: 0.88 0.06 0.01 0.46 0.06 0.44 0.44
-2.6: 1.01 0.09 0.01 0.54 0.06 0.50 0.50
-2.4: 0.97 0.12 0.01 0.52 0.05 0.48 0.49
-2.2: 1.11 0.19 0.01 0.56 0.04 0.55 0.56
-2.0: 1.18 0.24 0.01 0.56 0.03 0.59 0.59
-1.8: 1.38 0.36 0.01 0.61 0.03 0.69 0.70
-1.6: 1.48 0.45 0.01 0.61 0.03 0.74 0.74
-1.4: 1.40 0.44 0.01 0.56 0.02 0.70 0.70
-1.2: 1.27 0.38 0.01 0.53 0.02 0.64 0.63
-1.0: 1.17 0.33 0.01 0.51 0.02 0.59 0.58
-0.8: 0.99 0.27 0.01 0.44 0.02 0.50 0.49
-0.6: 0.82 0.22 0.01 0.37 0.02 0.41 0.41
-0.4: 0.77 0.24 0.00 0.33 0.01 0.39 0.38
-0.2: 0.54 0.14 0.00 0.26 0.01 0.28 0.27
0.0: 0.35 0.05 0.00 0.19 0.01 0.18 0.18
0.2: 0.41 0.05 0.00 0.24 0.01 0.21 0.21
0.4: 0.44 0.05 0.00 0.27 0.01 0.22 0.22
0.6: 0.46 0.05 0.00 0.31 0.01 0.23 0.23
0.8: 0.59 0.05 0.00 0.40 0.02 0.29 0.29
1.0: 0.69 0.06 0.01 0.48 0.03 0.35 0.35
1.2: 0.79 0.08 0.01 0.54 0.04 0.40 0.40
1.4: 0.72 0.08 0.01 0.49 0.03 0.36 0.36
1.6: 1.03 0.11 0.01 0.71 0.04 0.51 0.52
1.8: 1.57 0.18 0.01 1.11 0.07 0.78 0.78
2.0: 1.43 0.14 0.01 1.05 0.05 0.72 0.71
2.2: 1.20 0.10 0.01 0.91 0.03 0.60 0.60
2.4: 1.05 0.09 0.02 0.80 0.03 0.53 0.52

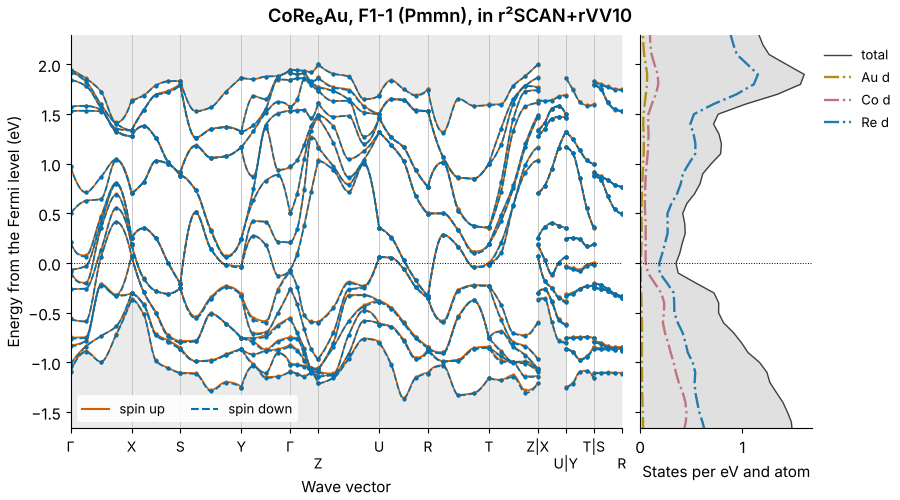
Bands and density of states of F1-1, in its cell of 16 atoms. It is a metal. Dots are calculated levels and lines join them in order of energy; only 16 bands round the Fermi level were kept for each spin, and any others lie in the grey areas.

F1-135, an ordering of polymorph F1, has 64 atoms in the cell that was calculated.
Its relaxation, from the learned potential's structure, with the volume in Å³/atom, the pressure in GPa, the largest force in eV/Å and the energy in meV/atom above the last step's:
14.246 -1.76 1.729 +27.18
14.102 +1.79 0.248 0.00
14.102 +1.80 0.248 0.00
The relaxation didn't finish. Its last structure:
P1; a 10.313, b 10.316, c 10.910, α 105.3, β 105.3, γ 116.1
Co 0.083 0.332 0.417
Co 0.083 0.332 0.916
Co 0.832 0.584 0.417
Co 0.791 0.290 0.083
Co 0.833 0.584 0.916
Co 0.541 0.542 0.084
Co 0.293 0.792 0.584
Co 0.334 0.084 0.417
Re 0.292 0.292 0.584
Re 0.833 0.085 0.675
Re 0.090 0.340 0.670
Re 0.042 0.039 0.333
Re 0.794 0.785 0.327
Re 0.834 0.084 0.408
Re 0.793 0.786 0.087
Re 0.835 0.088 0.173
Re 0.591 0.834 0.169
Re 0.035 0.040 0.831
Re 0.296 0.300 0.836
Re 0.330 0.574 0.914
Re 0.045 0.545 0.582
Re 0.580 0.331 0.671
Re 0.840 0.589 0.669
Re 0.793 0.294 0.329
Re 0.542 0.047 0.332
Re 0.580 0.331 0.410
Re 0.551 0.052 0.092
Re 0.588 0.339 0.170
Re 0.341 0.093 0.175
Re 0.792 0.294 0.839
Re 0.042 0.540 0.833
Re 0.075 0.824 0.909
Re 0.797 0.791 0.587
Re 0.325 0.579 0.664
Re 0.584 0.840 0.669
Re 0.539 0.535 0.327
Re 0.291 0.294 0.333
Re 0.324 0.580 0.413
Re 0.294 0.301 0.087
Re 0.329 0.575 0.164
Re 0.082 0.339 0.168
Re 0.541 0.535 0.836
Re 0.795 0.791 0.831
Re 0.833 0.090 0.914
Re 0.536 0.043 0.587
Re 0.081 0.825 0.663
Re 0.339 0.085 0.665
Re 0.284 0.789 0.335
Re 0.040 0.541 0.333
Re 0.085 0.828 0.414
Re 0.037 0.537 0.084
Re 0.079 0.828 0.170
Re 0.834 0.581 0.166
Re 0.284 0.782 0.825
Re 0.545 0.047 0.831
Re 0.587 0.338 0.918
Au 0.041 0.041 0.583
Au 0.042 0.042 0.083
Au 0.791 0.291 0.583
Au 0.542 0.543 0.583
Au 0.584 0.834 0.417
Au 0.584 0.834 0.917
Au 0.293 0.793 0.083
Au 0.332 0.083 0.917
Co has 12 neighbours at 2.65–2.75 Å; Re has 12 neighbours at 2.55–2.92 Å; Au has 12 neighbours at 2.72–2.79 Å.

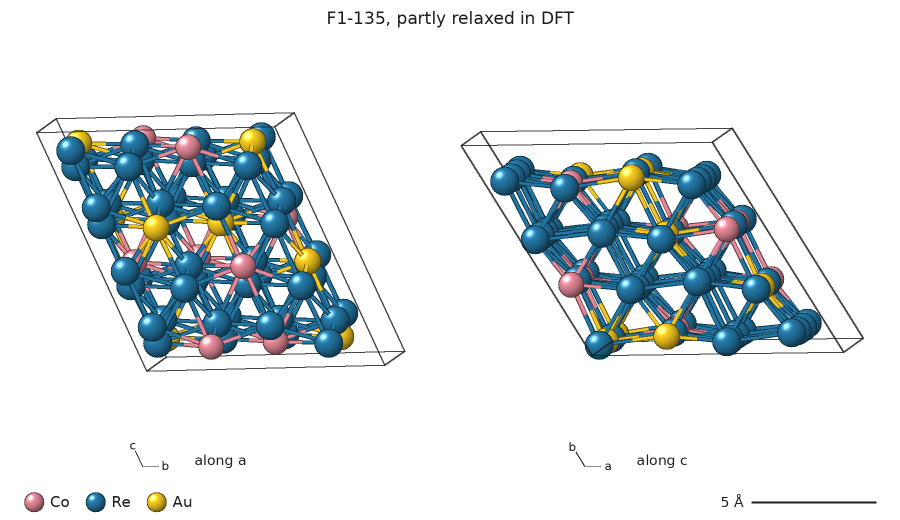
F1-135, partly relaxed in DFT, seen along a (left) and along c (right), with its conventional cell outlined.

Volume 14.10 Å³/atom. Energy +8.8 meV/atom above DFT's lowest, where the learned potential had +4.2 above its own lowest of these.
On the final k-mesh, 3×3×3, the largest force is 0.247 eV/Å.
It is a metal, with 0.396 states per eV and atom at the Fermi level (0.197 up and 0.199 down), whose weight in the atoms' spheres is 69% Re d, 18% Co d and 4% Au d.
The net moment's size is 0.04 μB for the 64 atoms.
The relaxation and the bands in r²SCAN+rVV10 took 27278 s on 60 CPU cores (AMD EPYC), not counting earlier runs of it.
The density of states per eV and atom, smeared by 0.1 eV, against the energy in eV from the Fermi level. An orbital's share counts only what lies in the atoms' spheres. Energies with no states are left out. Columns: total, Re s, Re d, Au d, Co d, up, down.
-8.0: 0.65 0.08 0.10 0.21 0.00 0.33 0.33
-7.8: 0.82 0.09 0.13 0.33 0.00 0.41 0.41
-7.6: 0.91 0.08 0.14 0.40 0.00 0.46 0.46
-7.4: 1.06 0.07 0.18 0.51 0.00 0.53 0.53
-7.2: 1.06 0.05 0.18 0.54 0.00 0.53 0.53
-7.0: 0.96 0.04 0.16 0.49 0.00 0.48 0.48
-6.8: 0.83 0.04 0.15 0.41 0.00 0.41 0.41
-6.6: 0.78 0.04 0.15 0.35 0.00 0.39 0.39
-6.4: 0.63 0.05 0.15 0.20 0.00 0.32 0.32
-6.2: 0.50 0.04 0.14 0.10 0.00 0.25 0.25
-6.0: 0.53 0.04 0.18 0.07 0.01 0.26 0.26
-5.8: 0.60 0.04 0.24 0.06 0.01 0.30 0.30
-5.6: 0.66 0.05 0.27 0.06 0.02 0.33 0.33
-5.4: 0.73 0.05 0.29 0.07 0.02 0.37 0.36
-5.2: 0.70 0.04 0.29 0.08 0.03 0.35 0.35
-5.0: 0.77 0.04 0.33 0.08 0.03 0.38 0.38
-4.8: 0.81 0.04 0.36 0.08 0.04 0.40 0.40
-4.6: 0.80 0.03 0.37 0.08 0.05 0.40 0.40
-4.4: 0.87 0.03 0.42 0.07 0.05 0.44 0.44
-4.2: 1.03 0.02 0.54 0.07 0.06 0.52 0.52
-4.0: 1.03 0.02 0.56 0.07 0.05 0.51 0.51
-3.8: 1.05 0.02 0.57 0.08 0.05 0.53 0.53
-3.6: 1.06 0.02 0.56 0.08 0.05 0.53 0.53
-3.4: 1.14 0.02 0.61 0.09 0.05 0.57 0.57
-3.2: 1.12 0.02 0.59 0.09 0.05 0.56 0.56
-3.0: 1.01 0.02 0.53 0.08 0.06 0.51 0.51
-2.8: 0.94 0.01 0.49 0.06 0.06 0.47 0.47
-2.6: 0.92 0.01 0.49 0.05 0.08 0.46 0.46
-2.4: 0.93 0.01 0.50 0.04 0.11 0.47 0.46
-2.2: 1.03 0.01 0.54 0.03 0.15 0.52 0.52
-2.0: 1.13 0.01 0.55 0.03 0.21 0.57 0.56
-1.8: 1.27 0.01 0.58 0.03 0.30 0.64 0.63
-1.6: 1.43 0.01 0.61 0.03 0.40 0.72 0.71
-1.4: 1.48 0.01 0.61 0.03 0.46 0.74 0.74
-1.2: 1.41 0.01 0.58 0.02 0.44 0.71 0.71
-1.0: 1.22 0.01 0.51 0.02 0.38 0.61 0.61
-0.8: 1.04 0.01 0.44 0.02 0.32 0.52 0.52
-0.6: 0.92 0.01 0.40 0.02 0.28 0.46 0.46
-0.4: 0.87 0.00 0.39 0.02 0.24 0.43 0.44
-0.2: 0.52 0.00 0.27 0.01 0.10 0.26 0.26
0.0: 0.38 0.00 0.20 0.01 0.05 0.19 0.19
0.2: 0.38 0.00 0.23 0.01 0.04 0.19 0.19
0.4: 0.41 0.00 0.26 0.01 0.04 0.20 0.21
0.6: 0.31 0.00 0.20 0.01 0.04 0.16 0.16
0.8: 0.57 0.00 0.38 0.02 0.06 0.29 0.28
1.0: 0.71 0.01 0.47 0.03 0.08 0.35 0.35
1.2: 0.72 0.01 0.48 0.03 0.08 0.36 0.36
1.4: 0.75 0.01 0.51 0.03 0.08 0.37 0.37
1.6: 0.94 0.01 0.65 0.04 0.10 0.47 0.47
1.8: 1.31 0.01 0.92 0.05 0.16 0.66 0.66
2.0: 1.47 0.01 1.06 0.06 0.17 0.73 0.74
2.2: 1.32 0.02 1.00 0.04 0.12 0.66 0.66
2.4: 1.11 0.02 0.85 0.03 0.08 0.56 0.55
2.6: 0.72 0.02 0.54 0.02 0.05 0.36 0.36

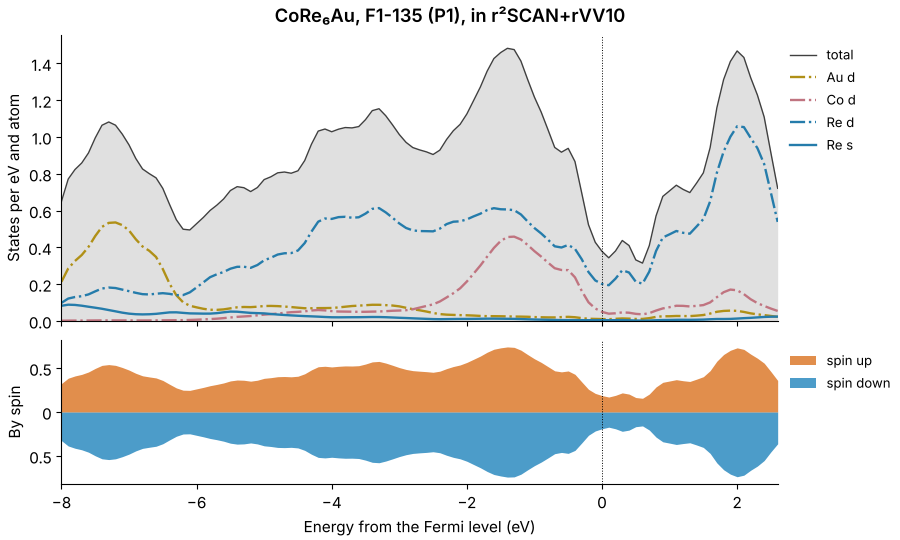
Density of states of F1-135, smeared by 0.1 eV. It is a metal. No bands along a path were calculated for this cell of 64 atoms.

F1-41, an ordering of polymorph F1, has 64 atoms in the cell that was calculated.
Its relaxation, from the learned potential's structure, with the volume in Å³/atom, the pressure in GPa, the largest force in eV/Å and the energy in meV/atom above the last step's:
14.246 -1.53 1.714 +30.34
14.246 -1.55 1.713 +30.34
14.107 +1.61 0.255 +0.93
14.107 +1.66 0.258 +0.93
14.171 +0.17 0.040 +0.01
14.179 -0.05 0.018 0.00
Relaxed:
P1; a 10.328, b 10.329, c 10.931, α 105.3, β 105.3, γ 116.2
Co 0.041 0.041 0.583
Co 0.833 0.583 0.417
Co 0.792 0.291 0.083
Co 0.833 0.583 0.917
Co 0.541 0.542 0.583
Co 0.583 0.833 0.417
Co 0.292 0.791 0.583
Co 0.334 0.083 0.417
Re 0.296 0.289 0.585
Re 0.829 0.074 0.663
Re 0.090 0.334 0.667
Re 0.042 0.035 0.336
Re 0.797 0.794 0.338
Re 0.831 0.074 0.414
Re 0.798 0.791 0.089
Re 0.830 0.085 0.170
Re 0.592 0.841 0.176
Re 0.032 0.033 0.823
Re 0.292 0.290 0.824
Re 0.328 0.578 0.906
Re 0.044 0.550 0.585
Re 0.579 0.332 0.667
Re 0.832 0.588 0.666
Re 0.787 0.292 0.330
Re 0.543 0.043 0.335
Re 0.580 0.336 0.415
Re 0.551 0.051 0.092
Re 0.589 0.335 0.174
Re 0.342 0.092 0.177
Re 0.786 0.291 0.834
Re 0.039 0.545 0.830
Re 0.074 0.824 0.907
Re 0.791 0.791 0.582
Re 0.333 0.582 0.665
Re 0.583 0.833 0.662
Re 0.542 0.543 0.339
Re 0.301 0.297 0.337
Re 0.337 0.588 0.417
Re 0.297 0.298 0.094
Re 0.334 0.585 0.177
Re 0.084 0.342 0.170
Re 0.542 0.535 0.827
Re 0.790 0.786 0.826
Re 0.827 0.083 0.911
Re 0.538 0.038 0.583
Re 0.078 0.829 0.661
Re 0.334 0.083 0.662
Re 0.291 0.792 0.338
Re 0.042 0.548 0.334
Re 0.084 0.833 0.417
Re 0.037 0.543 0.088
Re 0.081 0.830 0.172
Re 0.839 0.584 0.170
Re 0.283 0.784 0.823
Re 0.543 0.043 0.828
Re 0.588 0.332 0.912
Au 0.083 0.333 0.417
Au 0.042 0.042 0.083
Au 0.084 0.334 0.917
Au 0.793 0.291 0.583
Au 0.541 0.541 0.082
Au 0.583 0.833 0.918
Au 0.292 0.792 0.082
Au 0.333 0.084 0.918
Co has 12 neighbours at 2.66–2.76 Å; Re has 12 neighbours at 2.57–2.94 Å; Au has 12 neighbours at 2.72–2.80 Å.

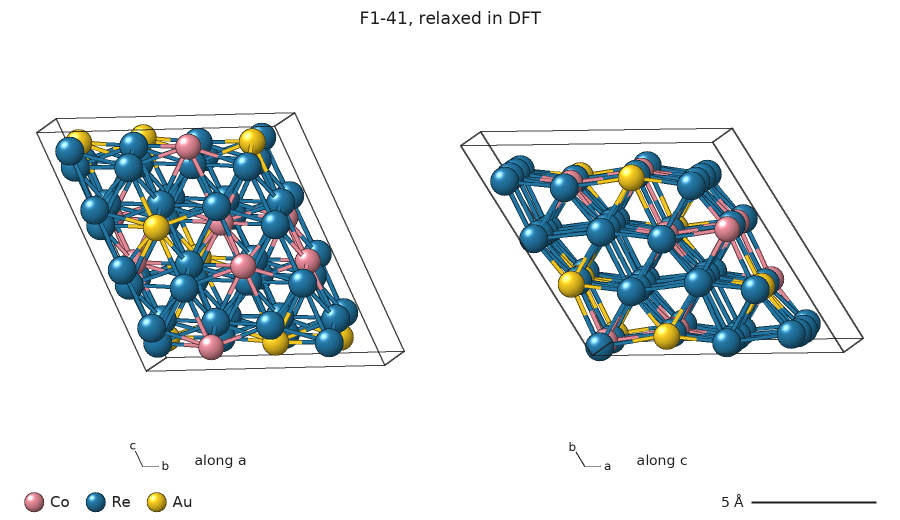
F1-41, relaxed in DFT, seen along a (left) and along c (right), with its conventional cell outlined.

Volume 14.18 Å³/atom. Energy +5.0 meV/atom above DFT's lowest, where the learned potential had +3.2 above its own lowest of these.
On the final k-mesh, 4×4×4, the largest force is 0.043 eV/Å.
It is a metal, with 0.373 states per eV and atom at the Fermi level (0.186 up and 0.187 down), whose weight in the atoms' spheres is 69% Re d, 18% Co d and 4% Au d.
The net moment's size is 0.02 μB for the 64 atoms.
The relaxation and the bands in r²SCAN+rVV10 took 22028 s on 30 CPU cores (AMD EPYC), not counting earlier runs of it.
The density of states per eV and atom, smeared by 0.1 eV, against the energy in eV from the Fermi level. An orbital's share counts only what lies in the atoms' spheres. Energies with no states are left out. Columns: total, Re s, Re d, Co d, Au d, up, down.
-8.0: 0.60 0.07 0.09 0.00 0.20 0.30 0.30
-7.8: 0.81 0.08 0.13 0.00 0.31 0.40 0.40
-7.6: 0.89 0.08 0.14 0.00 0.38 0.44 0.44
-7.4: 1.02 0.06 0.17 0.00 0.48 0.51 0.51
-7.2: 1.05 0.05 0.18 0.00 0.53 0.53 0.53
-7.0: 0.98 0.04 0.16 0.00 0.50 0.49 0.49
-6.8: 0.87 0.04 0.15 0.00 0.43 0.43 0.43
-6.6: 0.79 0.04 0.15 0.00 0.36 0.40 0.40
-6.4: 0.67 0.05 0.15 0.00 0.23 0.33 0.33
-6.2: 0.52 0.04 0.15 0.00 0.11 0.26 0.26
-6.0: 0.52 0.04 0.18 0.01 0.07 0.26 0.26
-5.8: 0.59 0.04 0.23 0.01 0.06 0.30 0.30
-5.6: 0.74 0.05 0.29 0.02 0.07 0.37 0.37
-5.4: 0.75 0.05 0.30 0.02 0.08 0.38 0.38
-5.2: 0.72 0.04 0.29 0.03 0.08 0.36 0.36
-5.0: 0.70 0.04 0.30 0.03 0.08 0.35 0.35
-4.8: 0.78 0.03 0.35 0.04 0.08 0.39 0.39
-4.6: 0.82 0.03 0.38 0.05 0.07 0.41 0.41
-4.4: 0.87 0.03 0.42 0.05 0.07 0.43 0.43
-4.2: 0.97 0.02 0.51 0.06 0.07 0.48 0.48
-4.0: 1.10 0.02 0.60 0.06 0.08 0.55 0.55
-3.8: 1.06 0.02 0.57 0.05 0.08 0.53 0.53
-3.6: 1.08 0.02 0.58 0.05 0.08 0.54 0.54
-3.4: 1.19 0.02 0.63 0.05 0.09 0.59 0.60
-3.2: 1.12 0.02 0.59 0.05 0.09 0.56 0.56
-3.0: 1.02 0.02 0.53 0.06 0.08 0.51 0.51
-2.8: 0.92 0.01 0.48 0.07 0.06 0.46 0.46
-2.6: 0.88 0.01 0.47 0.08 0.05 0.44 0.44
-2.4: 0.96 0.01 0.52 0.11 0.04 0.48 0.48
-2.2: 1.06 0.01 0.55 0.16 0.04 0.53 0.53
-2.0: 1.16 0.01 0.56 0.23 0.03 0.58 0.58
-1.8: 1.32 0.01 0.60 0.31 0.03 0.66 0.66
-1.6: 1.43 0.01 0.61 0.41 0.03 0.72 0.72
-1.4: 1.44 0.01 0.58 0.46 0.02 0.72 0.72
-1.2: 1.39 0.01 0.57 0.44 0.02 0.69 0.70
-1.0: 1.23 0.01 0.52 0.38 0.02 0.61 0.62
-0.8: 1.03 0.01 0.44 0.31 0.02 0.51 0.52
-0.6: 0.91 0.01 0.40 0.25 0.02 0.45 0.45
-0.4: 0.82 0.01 0.38 0.23 0.02 0.41 0.41
-0.2: 0.48 0.00 0.24 0.10 0.01 0.24 0.24
0.0: 0.34 0.00 0.18 0.05 0.01 0.17 0.17
0.2: 0.42 0.00 0.25 0.05 0.01 0.21 0.21
0.4: 0.39 0.00 0.25 0.04 0.01 0.20 0.20
0.6: 0.46 0.00 0.30 0.05 0.02 0.23 0.23
0.8: 0.61 0.01 0.40 0.07 0.02 0.31 0.31
1.0: 0.66 0.00 0.45 0.07 0.02 0.33 0.33
1.2: 0.69 0.01 0.47 0.08 0.03 0.35 0.35
1.4: 0.79 0.01 0.55 0.08 0.03 0.40 0.40
1.6: 1.01 0.01 0.70 0.11 0.04 0.51 0.51
1.8: 1.36 0.01 0.96 0.16 0.06 0.68 0.68
2.0: 1.44 0.01 1.04 0.16 0.05 0.72 0.72
2.2: 1.17 0.02 0.88 0.10 0.03 0.58 0.58

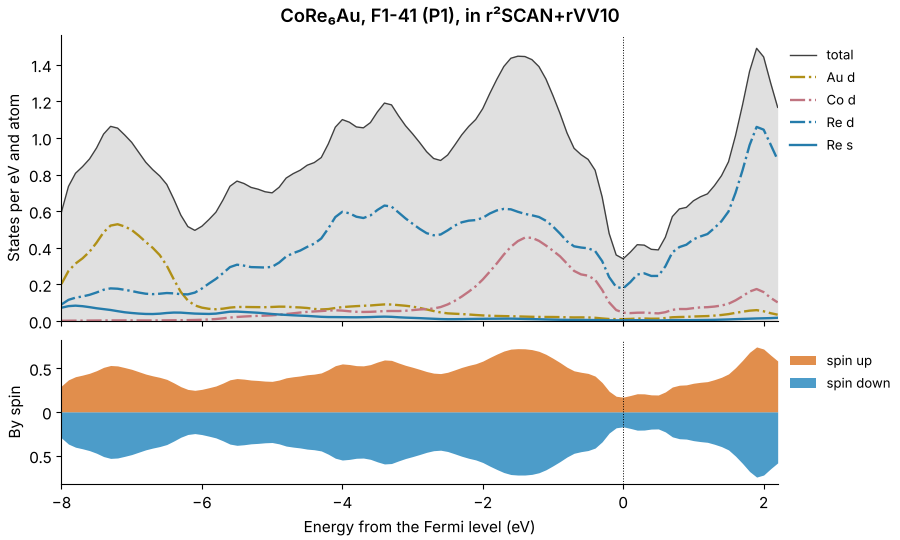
Density of states of F1-41, smeared by 0.1 eV. It is a metal. No bands along a path were calculated for this cell of 64 atoms.

F1-5, an ordering of polymorph F1, has 64 atoms in the cell that was calculated.
Its relaxation, from the learned potential's structure, with the volume in Å³/atom, the pressure in GPa, the largest force in eV/Å and the energy in meV/atom above the last step's:
14.246 -2.27 0.293 +1.08
14.246 -2.25 0.293 +1.08
14.246 -2.22 0.293 +1.08
14.165 0.00 0.034 0.00
Relaxed:
P-1; a 10.325, b 10.329, c 10.924, α 105.3, β 105.2, γ 116.2
Co 2i 0.146 0.021 0.917
Co 2i 0.645 0.521 0.417
Co 2i 0.104 0.729 0.583
Co 2i 0.604 0.230 0.583
Re 2i 0.105 0.225 0.087
Re 2i 0.653 0.528 0.177
Re 2i 0.394 0.269 0.172
Re 2i 0.107 0.227 0.830
Re 2i 0.387 0.262 0.908
Re 2i 0.106 0.238 0.585
Re 2i 0.151 0.020 0.670
Re 2i 0.395 0.269 0.665
Re 2i 0.355 0.479 0.338
Re 2i 0.399 0.275 0.417
Re 2i 0.354 0.986 0.089
Re 2i 0.903 0.272 0.174
Re 2i 0.651 0.023 0.173
Re 2i 0.596 0.220 0.824
Re 2i 0.358 0.977 0.585
Re 2i 0.396 0.770 0.662
Re 2i 0.637 0.016 0.663
Re 2i 0.859 0.482 0.338
Re 2i 0.146 0.027 0.166
Re 2i 0.895 0.765 0.666
Re 2i 0.860 0.484 0.094
Re 2i 0.147 0.521 0.176
Re 2i 0.853 0.479 0.582
Re 2i 0.895 0.277 0.662
Au 2i 0.354 0.480 0.082
Au 2i 0.855 0.980 0.583
Au 2i 0.604 0.229 0.082
Au 2i 0.104 0.728 0.083
Co has 12 neighbours at 2.66–2.76 Å; Re has 12 neighbours at 2.57–2.93 Å; Au has 12 neighbours at 2.72–2.80 Å.

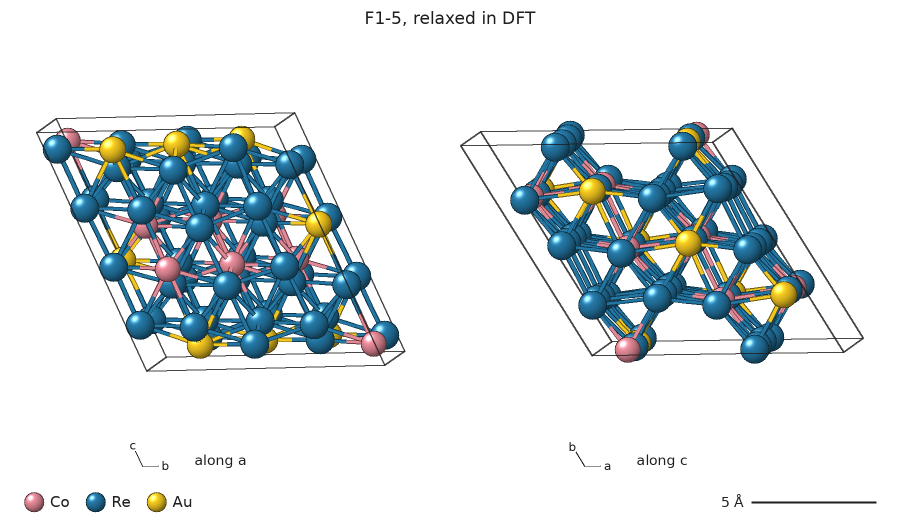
F1-5, relaxed in DFT, seen along a (left) and along c (right), with its conventional cell outlined.

Volume 14.16 Å³/atom. Energy +3.4 meV/atom above DFT's lowest, where the learned potential had +2.0 above its own lowest of these.
On the final k-mesh, 4×4×4, the largest force is 0.036 eV/Å.
It is a metal, with 0.367 states per eV and atom at the Fermi level (0.183 up and 0.184 down), whose weight in the atoms' spheres is 69% Re d, 18% Co d and 4% Au d.
The net moment's size is 0.02 μB for the 64 atoms.
The relaxation and the bands in r²SCAN+rVV10 took 20707 s on 60 CPU cores (AMD EPYC), not counting earlier runs of it.
The bands nearest the Fermi level, in eV from it, for the up spin:
Γ: -0.34 -0.32 -0.31 -0.28 -0.26 -0.25 -0.10 -0.10 0.06 0.08 0.11 0.16 0.18 0.18 0.22 0.24
X: -0.54 -0.47 -0.45 -0.44 -0.42 -0.39 -0.39 -0.30 -0.28 0.09 0.13 0.14 0.14 0.23 0.23 0.27
Y: -0.35 -0.33 -0.31 -0.30 -0.27 -0.24 -0.23 -0.13 -0.11 0.06 0.10 0.12 0.17 0.20 0.28 0.32
Z: -0.60 -0.51 -0.49 -0.46 -0.46 -0.45 -0.39 -0.38 -0.38 -0.31 -0.27 0.04 0.04 0.10 0.10 0.61
R: -0.59 -0.56 -0.52 -0.49 -0.42 -0.40 -0.39 -0.32 -0.31 -0.31 -0.27 0.00 0.07 0.10 0.15 0.58
T: -0.57 -0.56 -0.51 -0.48 -0.44 -0.42 -0.41 -0.40 -0.35 -0.33 -0.25 0.03 0.05 0.09 0.12 0.64
U: -0.59 -0.56 -0.55 -0.52 -0.44 -0.42 -0.38 -0.35 -0.33 -0.27 -0.23 0.03 0.05 0.09 0.18 0.58
V: -0.48 -0.44 -0.43 -0.40 -0.36 -0.35 -0.33 -0.25 -0.22 -0.21 -0.19 -0.18 -0.17 -0.04 -0.03 0.26
0.2 of the way from Γ to X: -0.34 -0.32 -0.30 -0.28 -0.28 -0.26 -0.20 -0.11 -0.09 0.01 0.06 0.09 0.18 0.21 0.22 0.26
0.4 of the way from Γ to X: -0.40 -0.37 -0.37 -0.33 -0.32 -0.28 -0.27 -0.18 -0.17 -0.12 -0.09 0.14 0.16 0.19 0.23 0.23
0.6 of the way from Γ to X: -0.47 -0.44 -0.43 -0.37 -0.35 -0.31 -0.28 -0.27 -0.26 -0.06 -0.04 0.14 0.16 0.21 0.22 0.26
0.8 of the way from Γ to X: -0.48 -0.47 -0.44 -0.43 -0.40 -0.37 -0.35 -0.29 -0.27 0.04 0.07 0.13 0.15 0.22 0.23 0.27
0.2 of the way from Y to Γ: -0.36 -0.31 -0.30 -0.26 -0.25 -0.23 -0.22 -0.13 -0.12 -0.07 -0.02 0.06 0.15 0.16 0.18 0.27
0.4 of the way from Y to Γ: -0.42 -0.40 -0.37 -0.32 -0.28 -0.27 -0.23 -0.17 -0.13 -0.09 -0.01 0.04 0.05 0.17 0.29 0.32
0.6 of the way from Y to Γ: -0.39 -0.38 -0.35 -0.29 -0.26 -0.25 -0.18 -0.15 -0.14 -0.13 -0.06 0.05 0.08 0.17 0.29 0.32
0.8 of the way from Y to Γ: -0.32 -0.30 -0.29 -0.26 -0.25 -0.20 -0.15 -0.14 -0.10 -0.06 0.05 0.10 0.12 0.18 0.24 0.26
0.2 of the way from Γ to Z: -0.34 -0.34 -0.30 -0.28 -0.25 -0.23 -0.22 -0.17 -0.07 -0.03 0.08 0.10 0.15 0.18 0.22 0.26
0.4 of the way from Γ to Z: -0.41 -0.40 -0.38 -0.36 -0.34 -0.27 -0.23 -0.16 -0.07 -0.05 0.03 0.05 0.06 0.15 0.17 0.24
0.6 of the way from Γ to Z: -0.53 -0.49 -0.46 -0.43 -0.38 -0.34 -0.33 -0.18 -0.15 -0.13 -0.09 -0.04 0.10 0.18 0.20 0.25
0.8 of the way from Γ to Z: -0.58 -0.56 -0.50 -0.47 -0.44 -0.40 -0.39 -0.32 -0.29 -0.25 -0.12 -0.01 0.02 0.13 0.16 0.47
0.2 of the way from R to Γ: -0.55 -0.53 -0.53 -0.49 -0.44 -0.42 -0.35 -0.29 -0.25 -0.23 -0.11 -0.04 0.03 0.13 0.20 0.47
0.4 of the way from R to Γ: -0.53 -0.49 -0.46 -0.42 -0.37 -0.32 -0.30 -0.17 -0.13 -0.11 -0.08 -0.07 0.07 0.17 0.25 0.29
0.6 of the way from R to Γ: -0.42 -0.39 -0.38 -0.38 -0.32 -0.27 -0.22 -0.15 -0.09 -0.04 0.00 0.06 0.11 0.14 0.22 0.23
0.8 of the way from R to Γ: -0.36 -0.32 -0.30 -0.28 -0.26 -0.22 -0.20 -0.18 -0.05 -0.01 0.07 0.11 0.13 0.18 0.24 0.25
0.2 of the way from Γ to T: -0.34 -0.32 -0.31 -0.29 -0.25 -0.23 -0.19 -0.16 -0.07 -0.05 0.07 0.12 0.16 0.17 0.20 0.25
0.4 of the way from Γ to T: -0.45 -0.41 -0.39 -0.38 -0.33 -0.28 -0.21 -0.15 -0.10 -0.01 0.01 0.04 0.07 0.12 0.18 0.22
0.6 of the way from Γ to T: -0.53 -0.52 -0.49 -0.44 -0.37 -0.36 -0.32 -0.19 -0.14 -0.10 -0.09 -0.05 0.07 0.16 0.20 0.27
0.8 of the way from Γ to T: -0.58 -0.55 -0.53 -0.50 -0.44 -0.41 -0.40 -0.34 -0.27 -0.24 -0.11 0.00 0.01 0.11 0.18 0.47
0.2 of the way from U to Γ: -0.60 -0.58 -0.53 -0.47 -0.43 -0.43 -0.34 -0.32 -0.26 -0.23 -0.11 -0.02 0.03 0.12 0.23 0.47
0.4 of the way from U to Γ: -0.51 -0.50 -0.46 -0.42 -0.40 -0.34 -0.28 -0.18 -0.12 -0.11 -0.09 -0.04 0.07 0.16 0.28 0.29
0.6 of the way from U to Γ: -0.45 -0.40 -0.38 -0.36 -0.33 -0.27 -0.22 -0.12 -0.09 -0.05 0.01 0.04 0.12 0.15 0.18 0.21
0.8 of the way from U to Γ: -0.36 -0.32 -0.31 -0.28 -0.26 -0.22 -0.19 -0.17 -0.08 -0.01 0.06 0.11 0.15 0.18 0.22 0.27
0.2 of the way from Γ to V: -0.37 -0.30 -0.29 -0.28 -0.25 -0.24 -0.21 -0.10 -0.04 -0.03 0.07 0.08 0.15 0.21 0.23 0.25
0.4 of the way from Γ to V: -0.52 -0.49 -0.48 -0.31 -0.30 -0.25 -0.23 -0.21 -0.12 -0.09 0.07 0.11 0.21 0.24 0.26 0.40
0.6 of the way from Γ to V: -0.53 -0.49 -0.48 -0.46 -0.44 -0.36 -0.30 -0.28 -0.14 -0.09 -0.07 -0.01 0.15 0.20 0.32 0.41
0.8 of the way from Γ to V: -0.49 -0.47 -0.45 -0.43 -0.42 -0.41 -0.38 -0.35 -0.32 -0.25 -0.07 -0.05 0.02 0.12 0.13 0.23
The bands nearest the Fermi level, in eV from it, for the down spin:
Γ: -0.34 -0.32 -0.32 -0.29 -0.26 -0.25 -0.10 -0.10 0.06 0.08 0.11 0.16 0.18 0.18 0.22 0.24
X: -0.55 -0.48 -0.45 -0.45 -0.42 -0.39 -0.39 -0.30 -0.28 0.09 0.13 0.14 0.14 0.23 0.23 0.27
Y: -0.35 -0.34 -0.31 -0.31 -0.27 -0.25 -0.23 -0.13 -0.12 0.06 0.10 0.12 0.17 0.20 0.28 0.32
Z: -0.60 -0.51 -0.50 -0.46 -0.46 -0.45 -0.39 -0.38 -0.38 -0.31 -0.27 0.04 0.04 0.10 0.10 0.61
R: -0.60 -0.56 -0.52 -0.50 -0.43 -0.40 -0.39 -0.32 -0.31 -0.31 -0.27 0.00 0.06 0.10 0.15 0.58
T: -0.57 -0.56 -0.52 -0.48 -0.44 -0.43 -0.42 -0.40 -0.35 -0.33 -0.25 0.03 0.05 0.09 0.11 0.64
U: -0.59 -0.57 -0.55 -0.52 -0.44 -0.42 -0.39 -0.36 -0.33 -0.28 -0.23 0.03 0.04 0.09 0.18 0.58
V: -0.48 -0.44 -0.43 -0.41 -0.37 -0.35 -0.33 -0.25 -0.22 -0.21 -0.19 -0.18 -0.18 -0.05 -0.03 0.26
0.2 of the way from Γ to X: -0.35 -0.32 -0.30 -0.28 -0.28 -0.26 -0.20 -0.11 -0.09 0.01 0.06 0.09 0.18 0.21 0.22 0.26
0.4 of the way from Γ to X: -0.40 -0.38 -0.37 -0.33 -0.32 -0.28 -0.27 -0.18 -0.17 -0.13 -0.09 0.14 0.16 0.19 0.23 0.23
0.6 of the way from Γ to X: -0.47 -0.45 -0.43 -0.37 -0.35 -0.31 -0.29 -0.27 -0.27 -0.06 -0.04 0.14 0.15 0.21 0.22 0.26
0.8 of the way from Γ to X: -0.49 -0.47 -0.45 -0.43 -0.40 -0.37 -0.35 -0.29 -0.28 0.04 0.07 0.13 0.15 0.21 0.23 0.27
0.2 of the way from Y to Γ: -0.37 -0.31 -0.30 -0.26 -0.26 -0.24 -0.22 -0.13 -0.12 -0.07 -0.02 0.06 0.15 0.16 0.17 0.26
0.4 of the way from Y to Γ: -0.42 -0.40 -0.37 -0.32 -0.28 -0.27 -0.23 -0.17 -0.13 -0.10 -0.01 0.04 0.05 0.17 0.29 0.32
0.6 of the way from Y to Γ: -0.39 -0.38 -0.36 -0.29 -0.26 -0.25 -0.18 -0.15 -0.14 -0.13 -0.07 0.04 0.07 0.16 0.29 0.31
0.8 of the way from Y to Γ: -0.33 -0.30 -0.29 -0.26 -0.25 -0.20 -0.15 -0.14 -0.10 -0.06 0.05 0.10 0.12 0.18 0.23 0.25
0.2 of the way from Γ to Z: -0.34 -0.34 -0.31 -0.29 -0.25 -0.23 -0.22 -0.17 -0.07 -0.03 0.08 0.10 0.15 0.18 0.22 0.26
0.4 of the way from Γ to Z: -0.41 -0.40 -0.38 -0.36 -0.34 -0.27 -0.23 -0.17 -0.07 -0.05 0.03 0.05 0.06 0.15 0.17 0.24
0.6 of the way from Γ to Z: -0.54 -0.49 -0.46 -0.43 -0.38 -0.34 -0.34 -0.18 -0.15 -0.13 -0.09 -0.05 0.10 0.18 0.20 0.25
0.8 of the way from Γ to Z: -0.58 -0.56 -0.50 -0.47 -0.45 -0.41 -0.40 -0.33 -0.29 -0.25 -0.13 -0.01 0.02 0.13 0.16 0.47
0.2 of the way from R to Γ: -0.55 -0.53 -0.53 -0.50 -0.45 -0.42 -0.35 -0.30 -0.26 -0.23 -0.11 -0.05 0.03 0.13 0.20 0.47
0.4 of the way from R to Γ: -0.53 -0.50 -0.47 -0.42 -0.37 -0.32 -0.30 -0.18 -0.13 -0.12 -0.08 -0.07 0.07 0.17 0.25 0.29
0.6 of the way from R to Γ: -0.42 -0.39 -0.38 -0.38 -0.32 -0.27 -0.23 -0.15 -0.09 -0.04 0.00 0.06 0.11 0.14 0.21 0.23
0.8 of the way from R to Γ: -0.36 -0.32 -0.30 -0.28 -0.27 -0.22 -0.20 -0.18 -0.05 -0.01 0.07 0.11 0.13 0.17 0.24 0.25
0.2 of the way from Γ to T: -0.34 -0.32 -0.31 -0.29 -0.26 -0.23 -0.19 -0.16 -0.07 -0.05 0.07 0.12 0.16 0.17 0.20 0.25
0.4 of the way from Γ to T: -0.45 -0.41 -0.40 -0.38 -0.33 -0.28 -0.21 -0.15 -0.10 -0.01 0.01 0.04 0.07 0.12 0.17 0.21
0.6 of the way from Γ to T: -0.53 -0.52 -0.49 -0.45 -0.37 -0.37 -0.32 -0.19 -0.14 -0.11 -0.09 -0.05 0.07 0.16 0.20 0.27
0.8 of the way from Γ to T: -0.58 -0.56 -0.53 -0.51 -0.44 -0.41 -0.40 -0.35 -0.27 -0.24 -0.12 -0.01 0.01 0.11 0.18 0.47
0.2 of the way from U to Γ: -0.60 -0.58 -0.53 -0.47 -0.44 -0.44 -0.34 -0.32 -0.26 -0.23 -0.11 -0.02 0.03 0.12 0.23 0.47
0.4 of the way from U to Γ: -0.51 -0.50 -0.46 -0.42 -0.40 -0.34 -0.28 -0.18 -0.12 -0.11 -0.09 -0.04 0.07 0.15 0.28 0.29
0.6 of the way from U to Γ: -0.45 -0.40 -0.39 -0.36 -0.33 -0.27 -0.22 -0.12 -0.09 -0.06 0.01 0.04 0.12 0.15 0.17 0.21
0.8 of the way from U to Γ: -0.36 -0.32 -0.31 -0.28 -0.26 -0.22 -0.19 -0.17 -0.08 -0.01 0.05 0.11 0.15 0.18 0.22 0.26
0.2 of the way from Γ to V: -0.37 -0.30 -0.29 -0.28 -0.25 -0.25 -0.21 -0.10 -0.04 -0.03 0.07 0.08 0.15 0.21 0.23 0.24
0.4 of the way from Γ to V: -0.52 -0.50 -0.49 -0.31 -0.30 -0.25 -0.23 -0.21 -0.12 -0.10 0.07 0.10 0.21 0.23 0.26 0.40
0.6 of the way from Γ to V: -0.53 -0.49 -0.48 -0.46 -0.44 -0.36 -0.30 -0.29 -0.14 -0.09 -0.07 -0.02 0.15 0.20 0.32 0.41
0.8 of the way from Γ to V: -0.49 -0.47 -0.45 -0.44 -0.43 -0.41 -0.39 -0.36 -0.33 -0.25 -0.07 -0.05 0.01 0.12 0.13 0.23
The density of states per eV and atom, smeared by 0.1 eV, against the energy in eV from the Fermi level. An orbital's share counts only what lies in the atoms' spheres. Energies with no states are left out. Columns: total, Co d, Re s, Re d, Au d, up, down.
-8.0: 0.58 0.00 0.07 0.09 0.19 0.29 0.29
-7.8: 0.81 0.00 0.08 0.13 0.32 0.41 0.41
-7.6: 0.93 0.00 0.08 0.15 0.40 0.46 0.46
-7.4: 1.02 0.00 0.07 0.17 0.48 0.51 0.51
-7.2: 1.06 0.00 0.05 0.18 0.54 0.53 0.53
-7.0: 0.96 0.00 0.04 0.16 0.49 0.48 0.48
-6.8: 0.85 0.00 0.04 0.15 0.42 0.42 0.42
-6.6: 0.80 0.00 0.04 0.15 0.36 0.40 0.40
-6.4: 0.66 0.00 0.05 0.15 0.23 0.33 0.33
-6.2: 0.53 0.01 0.04 0.15 0.11 0.26 0.26
-6.0: 0.52 0.01 0.04 0.18 0.07 0.26 0.26
-5.8: 0.60 0.01 0.04 0.23 0.06 0.30 0.30
-5.6: 0.70 0.02 0.05 0.28 0.07 0.35 0.35
-5.4: 0.72 0.02 0.05 0.29 0.07 0.36 0.36
-5.2: 0.73 0.03 0.04 0.30 0.08 0.36 0.36
-5.0: 0.74 0.04 0.04 0.31 0.08 0.37 0.37
-4.8: 0.79 0.04 0.03 0.35 0.08 0.39 0.39
-4.6: 0.83 0.05 0.03 0.39 0.08 0.42 0.42
-4.4: 0.85 0.05 0.02 0.42 0.07 0.43 0.43
-4.2: 0.97 0.06 0.02 0.51 0.07 0.49 0.49
-4.0: 1.10 0.06 0.02 0.60 0.08 0.55 0.55
-3.8: 1.08 0.05 0.02 0.58 0.08 0.54 0.54
-3.6: 1.08 0.05 0.02 0.57 0.09 0.54 0.54
-3.4: 1.16 0.05 0.02 0.62 0.09 0.58 0.58
-3.2: 1.14 0.06 0.02 0.60 0.09 0.57 0.57
-3.0: 1.00 0.06 0.02 0.52 0.08 0.50 0.50
-2.8: 0.90 0.06 0.01 0.47 0.06 0.45 0.45
-2.6: 0.89 0.08 0.01 0.48 0.05 0.45 0.45
-2.4: 0.98 0.11 0.01 0.53 0.04 0.49 0.49
-2.2: 1.08 0.17 0.01 0.56 0.04 0.54 0.54
-2.0: 1.14 0.22 0.01 0.56 0.03 0.57 0.57
-1.8: 1.30 0.31 0.01 0.59 0.03 0.65 0.65
-1.6: 1.44 0.41 0.01 0.61 0.03 0.72 0.72
-1.4: 1.46 0.46 0.01 0.59 0.03 0.73 0.73
-1.2: 1.38 0.43 0.01 0.57 0.02 0.69 0.69
-1.0: 1.23 0.38 0.01 0.52 0.02 0.62 0.62
-0.8: 1.03 0.31 0.01 0.44 0.02 0.51 0.51
-0.6: 0.90 0.25 0.01 0.40 0.02 0.45 0.45
-0.4: 0.82 0.22 0.01 0.38 0.02 0.41 0.41
-0.2: 0.48 0.10 0.00 0.24 0.01 0.24 0.24
0.0: 0.33 0.04 0.00 0.17 0.01 0.17 0.16
0.2: 0.43 0.05 0.00 0.26 0.01 0.21 0.21
0.4: 0.40 0.04 0.00 0.25 0.01 0.20 0.20
0.6: 0.46 0.05 0.00 0.30 0.02 0.23 0.23
0.8: 0.61 0.06 0.01 0.40 0.02 0.30 0.30
1.0: 0.65 0.07 0.00 0.44 0.02 0.32 0.32
1.2: 0.69 0.07 0.01 0.47 0.03 0.34 0.34
1.4: 0.80 0.09 0.01 0.55 0.03 0.40 0.40
1.6: 1.02 0.12 0.01 0.70 0.04 0.51 0.51
1.8: 1.41 0.17 0.01 0.99 0.06 0.70 0.70
2.0: 1.52 0.16 0.01 1.11 0.06 0.76 0.76
2.2: 1.32 0.11 0.01 1.00 0.04 0.66 0.66
2.4: 1.16 0.09 0.01 0.88 0.03 0.58 0.58
2.6: 0.81 0.06 0.01 0.60 0.02 0.40 0.40
2.8: 0.71 0.05 0.02 0.50 0.02 0.36 0.36
3.0: 0.70 0.05 0.02 0.47 0.02 0.35 0.35
3.2: 0.61 0.04 0.02 0.39 0.02 0.31 0.30
3.4: 0.52 0.03 0.02 0.36 0.01 0.26 0.26
3.6: 0.49 0.01 0.01 0.37 0.01 0.24 0.24
3.8: 0.42 0.01 0.01 0.33 0.01 0.21 0.21
4.0: 0.51 0.01 0.01 0.42 0.00 0.26 0.26
4.2: 0.50 0.01 0.01 0.39 0.00 0.25 0.25
4.4: 0.33 0.01 0.01 0.25 0.00 0.17 0.17
4.6: 0.27 0.01 0.01 0.19 0.00 0.14 0.14
4.8: 0.17 0.00 0.01 0.11 0.00 0.09 0.09
5.0: 0.17 0.01 0.01 0.10 0.00 0.09 0.09
5.2: 0.21 0.00 0.01 0.13 0.00 0.11 0.11
5.4: 0.24 0.00 0.01 0.15 0.00 0.12 0.12
5.6: 0.37 0.01 0.02 0.22 0.01 0.19 0.19
5.8: 0.35 0.00 0.03 0.21 0.00 0.17 0.17
6.0: 0.35 0.01 0.03 0.19 0.00 0.18 0.18
6.2: 0.35 0.01 0.04 0.17 0.01 0.17 0.17
6.4: 0.33 0.01 0.04 0.15 0.01 0.17 0.16
6.6: 0.34 0.01 0.04 0.14 0.01 0.17 0.17
6.8: 0.29 0.01 0.04 0.11 0.01 0.14 0.15
7.0: 0.22 0.00 0.03 0.08 0.00 0.11 0.11
7.2: 0.20 0.00 0.03 0.07 0.00 0.10 0.10

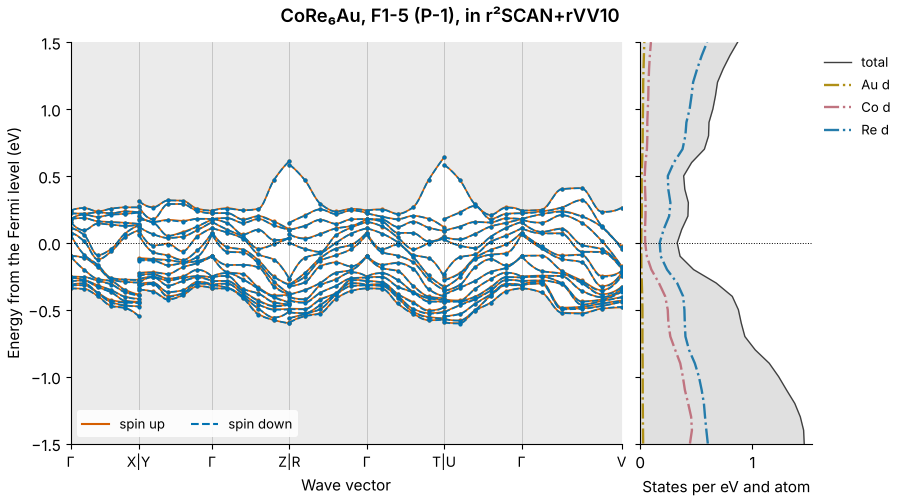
Bands and density of states of F1-5, in its cell of 64 atoms. It is a metal. Dots are calculated levels and lines join them in order of energy; only 16 bands round the Fermi level were kept for each spin, and any others lie in the grey areas.

F1-SQS, a special quasirandom structure of polymorph F1, has 64 atoms in the cell that was calculated.
Its relaxation, from the learned potential's structure, with the volume in Å³/atom, the pressure in GPa, the largest force in eV/Å and the energy in meV/atom above the last step's:
14.245 -2.22 0.267 +1.21
14.162 +0.12 0.048 +0.05
14.162 +0.06 0.043 +0.06
14.162 +0.17 0.041 +0.09
14.171 -0.12 0.029 +0.02
14.170 +0.10 0.012 0.00
Relaxed:
C2; a 17.530, b 10.942, c 12.891, α 90.0, β 132.8, γ 90.0
Co 4c 0.230 0.188 0.834
Co 4c 0.021 0.687 0.166
Co 4c 0.521 0.938 0.667
Co 4c 0.230 0.687 0.834
Re 4c 0.233 0.938 0.841
Re 4c 0.397 0.310 0.920
Re 4c 0.398 0.064 0.921
Re 4c 0.105 0.071 0.585
Re 4c 0.602 0.812 0.582
Re 4c 0.271 0.188 0.667
Re 4c 0.478 0.692 0.335
Re 4c 0.148 0.070 0.422
Re 4c 0.144 0.310 0.419
Re 4c 0.852 0.811 0.079
Re 4c 0.855 0.563 0.084
Re 4c 0.016 0.441 0.163
Re 4c 0.359 0.066 0.587
Re 4c 0.855 0.804 0.584
Re 4c 0.022 0.683 0.668
Re 4c 0.734 0.687 0.336
Re 4c 0.899 0.564 0.418
Re 4c 0.896 0.803 0.416
Re 4c 0.728 0.937 0.836
Re 4c 0.394 0.816 0.919
Re 4c 0.393 0.558 0.918
Re 4c 0.851 0.315 0.082
Re 4c 0.348 0.561 0.077
Re 4c 0.016 0.932 0.158
Au 4c 0.271 0.937 0.666
Au 4c 0.980 0.938 0.334
Au 4c 0.229 0.938 0.334
Au 4c 0.021 0.187 0.166
Co has 12 neighbours at 2.66–2.74 Å; Re has 12 neighbours at 2.60–2.93 Å; Au has 12 neighbours at 2.73–2.79 Å.

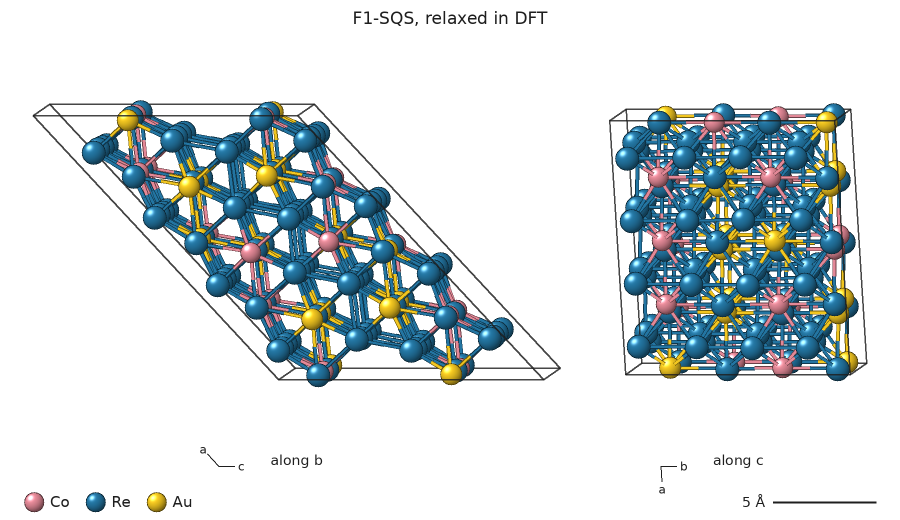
F1-SQS, relaxed in DFT, seen along b (left) and along c (right), with its conventional cell outlined.

Volume 14.17 Å³/atom. Energy +9.1 meV/atom above DFT's lowest, where the learned potential had +5.4 above its own lowest of these.
On the final k-mesh, 3×3×3, the largest force is 0.013 eV/Å.
It is a metal, with 0.418 states per eV and atom at the Fermi level (0.208 up and 0.210 down), whose weight in the atoms' spheres is 68% Re d, 19% Co d and 4% Au d.
The net moment's size is 0.07 μB for the 64 atoms.
The relaxation and the bands in r²SCAN+rVV10 took 13519 s on 60 CPU cores (AMD EPYC), not counting earlier runs of it.
The density of states per eV and atom, smeared by 0.1 eV, against the energy in eV from the Fermi level. An orbital's share counts only what lies in the atoms' spheres. Energies with no states are left out. Columns: total, Co d, Re s, Re d, Au d, up, down.
-8.0: 0.61 0.00 0.08 0.09 0.21 0.31 0.31
-7.8: 0.78 0.00 0.08 0.12 0.31 0.39 0.39
-7.6: 0.86 0.00 0.08 0.14 0.37 0.43 0.43
-7.4: 1.00 0.00 0.06 0.17 0.47 0.50 0.50
-7.2: 1.04 0.00 0.05 0.17 0.51 0.52 0.52
-7.0: 1.01 0.00 0.05 0.17 0.52 0.51 0.51
-6.8: 0.86 0.00 0.04 0.14 0.43 0.43 0.43
-6.6: 0.79 0.00 0.04 0.14 0.38 0.40 0.40
-6.4: 0.63 0.00 0.04 0.14 0.21 0.31 0.31
-6.2: 0.53 0.00 0.04 0.15 0.11 0.26 0.26
-6.0: 0.53 0.01 0.04 0.17 0.08 0.26 0.26
-5.8: 0.59 0.01 0.04 0.22 0.07 0.30 0.30
-5.6: 0.73 0.02 0.05 0.29 0.07 0.37 0.37
-5.4: 0.77 0.03 0.05 0.30 0.08 0.38 0.38
-5.2: 0.73 0.03 0.04 0.30 0.08 0.37 0.36
-5.0: 0.72 0.03 0.04 0.30 0.08 0.36 0.36
-4.8: 0.78 0.04 0.03 0.35 0.07 0.39 0.39
-4.6: 0.74 0.04 0.03 0.35 0.06 0.37 0.37
-4.4: 0.84 0.05 0.03 0.41 0.06 0.42 0.42
-4.2: 0.98 0.05 0.02 0.51 0.06 0.49 0.49
-4.0: 1.03 0.05 0.02 0.55 0.07 0.52 0.52
-3.8: 1.08 0.05 0.02 0.58 0.08 0.54 0.54
-3.6: 1.11 0.05 0.02 0.59 0.09 0.55 0.56
-3.4: 1.17 0.05 0.02 0.63 0.09 0.58 0.58
-3.2: 1.15 0.05 0.02 0.61 0.09 0.57 0.57
-3.0: 1.01 0.06 0.02 0.53 0.08 0.51 0.51
-2.8: 0.94 0.06 0.01 0.49 0.07 0.47 0.47
-2.6: 0.88 0.08 0.01 0.47 0.05 0.44 0.44
-2.4: 0.95 0.11 0.01 0.51 0.04 0.48 0.47
-2.2: 1.07 0.16 0.01 0.55 0.04 0.54 0.53
-2.0: 1.15 0.21 0.01 0.57 0.03 0.58 0.57
-1.8: 1.23 0.29 0.01 0.56 0.03 0.62 0.61
-1.6: 1.42 0.39 0.01 0.61 0.03 0.71 0.71
-1.4: 1.53 0.47 0.01 0.62 0.02 0.77 0.76
-1.2: 1.37 0.43 0.01 0.56 0.02 0.68 0.69
-1.0: 1.24 0.38 0.01 0.52 0.02 0.62 0.62
-0.8: 1.05 0.33 0.01 0.44 0.02 0.53 0.53
-0.6: 0.92 0.28 0.01 0.40 0.02 0.46 0.46
-0.4: 0.85 0.24 0.00 0.38 0.02 0.42 0.43
-0.2: 0.54 0.11 0.00 0.27 0.01 0.27 0.28
0.0: 0.40 0.06 0.01 0.22 0.01 0.20 0.20
0.2: 0.37 0.04 0.00 0.22 0.01 0.19 0.19
0.4: 0.40 0.04 0.00 0.26 0.01 0.20 0.20
0.6: 0.33 0.04 0.00 0.22 0.01 0.17 0.17
0.8: 0.60 0.06 0.00 0.40 0.02 0.30 0.30
1.0: 0.72 0.08 0.01 0.48 0.03 0.36 0.36
1.2: 0.73 0.08 0.01 0.49 0.03 0.36 0.36
1.4: 0.75 0.08 0.01 0.51 0.03 0.37 0.37
1.6: 0.99 0.10 0.01 0.68 0.04 0.50 0.49
1.8: 1.37 0.16 0.01 0.97 0.06 0.69 0.69
2.0: 1.52 0.17 0.01 1.10 0.06 0.76 0.76
2.2: 1.35 0.12 0.01 1.03 0.04 0.67 0.68
2.4: 1.12 0.09 0.01 0.86 0.03 0.56 0.56
2.6: 0.76 0.06 0.01 0.56 0.02 0.38 0.38

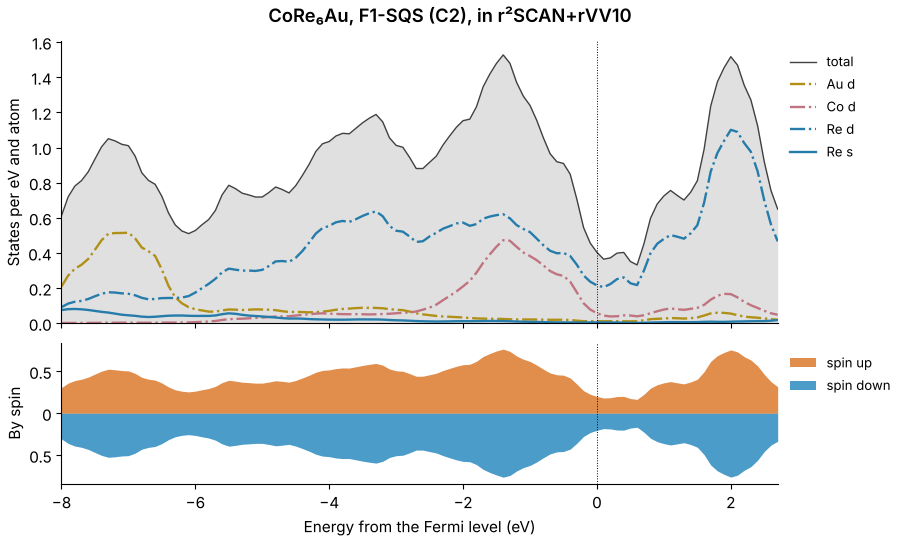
Density of states of F1-SQS, smeared by 0.1 eV. It is a metal. No bands along a path were calculated for this cell of 64 atoms.
